# The orderings of Bi3SbW3I32 on framework F1

The nominal charges in Bi3SbW3I32 are Bi +3, Sb +5, W +6 and I -1. This lists ways in which its elements can be arranged on one framework, each relaxed, atoms and cell together. These energies come from a learned interatomic potential, not from DFT, and are for static structures at zero pressure.

Framework F1 was taken from state S1. In its cell of 39 atoms, Sb and Bi share sites, which gives 4 arrangements. With the shared sites taken as alike it has space group P1, and 1 symmetry operations map the cell on itself. Symmetry leaves 4 distinct ones, and all were relaxed.

The mean cell, in Å and degrees: a 7.470, b 14.210, c 16.705, α 108.9, β 94.5, γ 99.7
Its other atoms, in fractional coordinates:
W 0.734 0.302 0.853
W 0.835 0.140 0.816
W 0.064 0.301 0.866
I 0.476 0.665 0.827
I 0.252 0.921 0.892
I 0.171 0.875 0.608
I 0.091 0.170 0.954
I 0.447 0.354 0.385
I 0.104 0.158 0.716
I 0.875 0.910 0.527
I 0.438 0.410 0.889
I 0.977 0.003 0.346
I 0.366 0.641 0.312
I 0.997 0.687 0.971
I 0.745 0.816 0.211
I 0.463 0.378 0.136
I 0.765 0.953 0.023
I 0.478 0.949 0.433
I 0.945 0.422 0.009
I 0.089 0.712 0.249
I 0.526 0.646 0.081
I 0.964 0.371 0.506
I 0.954 0.156 0.277
I 0.599 0.162 0.691
I 0.459 0.394 0.645
I 0.952 0.651 0.702
I 0.849 0.611 0.420
I 0.945 0.414 0.773
I 0.591 0.170 0.931
I 0.950 0.345 0.231
I 0.415 0.187 0.148
I 0.320 0.961 0.163
I 0.497 0.137 0.423
I 0.400 0.647 0.568
I 0.719 0.922 0.753
The shared sites:
1 0.122 0.485 0.404
2 0.646 0.503 0.552
3 0.385 0.820 0.003
4 0.842 0.794 0.859

Each line gives the elements on the shared sites in that order, the space group before relaxing if it isn't P1, the number of arrangements that symmetry makes the same as this one, the relaxed volume in Å³/atom, and the energy in meV per atom above the lowest state of Bi3SbW3I32 that the search found. 

Sb Bi Bi Bi, ×1, 42.06, +0.9
Bi Bi Bi Sb, ×1, 41.87, +1.7
Bi Bi Sb Bi, ×1, 41.95, +0.4
Bi Sb Bi Bi, ×1, 41.92, 0.0

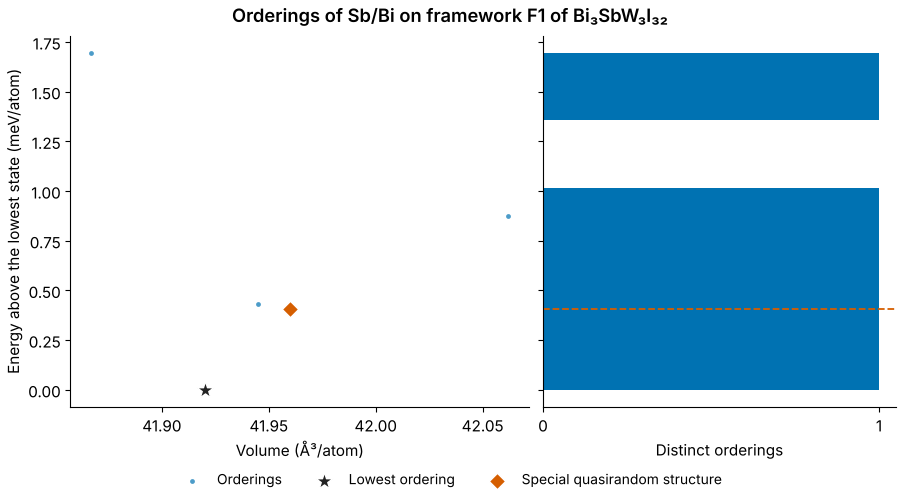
The 4 distinct orderings of Sb/Bi in the 39-atom cell of framework F1 lie from 0.0 to +1.7 meV/atom once relaxed. The special quasirandom structure lies at +0.4. The mean over all arrangements is +0.8.
